# Phonon polaritons: NaZn6Cu6Ag5I24, polymorph F2

The nominal charges in NaZn6Cu6Ag5I24 are Na +1, Zn +2, Cu +1, Ag +1 and I -1.

## Ordering F2-51 (P1)

It stands for 48% of the polymorph at 300 K. Its modes are its own, so what follows isn't averaged with other orderings.

The modes are from r²SCAN+rVV10, and the response to a field from r²SCAN, in our DFT code.

Light and a polar vibration of the same frequency mix into a phonon polariton. Its wave vector is k = 2πν√ε(ν), where ε(ν) is ε∞ plus each mode's S/(ν₀² − ν²). The strengths S follow from the Born charges and the modes, and are printed in the log of the infrared spectrum.

With ε∞ of 4.731, 4.735 and 4.739 along x, y and z, and without damping, these give the following. A dash marks a negative permittivity, at which no wave travels. Only the diagonal is used, which is approximate in a crystal of this low symmetry.

| cm⁻¹ | ε xx | ε yy | ε zz | k/2π along x, y, z's fields (cm⁻¹) |
| --- | --- | --- | --- | --- |
| 5.4 | 6.53 | 6.53 | 6.52 | 14 14 14 |
| 10.4 | 6.56 | 6.56 | 6.54 | 27 27 27 |
| 15.4 | 6.60 | 6.62 | 6.58 | 40 40 40 |
| 20.4 | 6.70 | 6.75 | 6.67 | 53 53 53 |
| 25.4 | 7.02 | 7.02 | 7.14 | 67 67 68 |
| 30.4 | 6.96 | 6.73 | 6.63 | 80 79 78 |
| 35.4 | 6.89 | 5.80 | 7.87 | 93 85 99 |
| 40.4 | 5.51 | 7.02 | 6.20 | 95 107 101 |
| 45.4 | 30.03 | 8.22 | 93.41 | 249 130 439 |
| 50.4 | 7.56 | 10.17 | 6.96 | 139 161 133 |
| 55.4 | 7.45 | 5.28 | 8.04 | 151 127 157 |
| 60.4 | 4.92 | 5.72 | 3.79 | 134 144 118 |
| 65.4 | 5.62 | 4.83 | 5.67 | 155 144 156 |
| 70.4 | 3.88 | 1.90 | 4.81 | 139 97 154 |
| 75.4 | 6.34 | 6.04 | 6.37 | 190 185 190 |
| 80.4 | 6.64 | 6.35 | 6.64 | 207 203 207 |
| 85.4 | 6.96 | 6.67 | 6.91 | 225 220 225 |
| 90.4 | 9.27 | 7.30 | 7.34 | 275 244 245 |
| 95.4 | 7.94 | 7.57 | 7.84 | 269 263 267 |
| 100.4 | 8.40 | 9.18 | 8.41 | 291 304 291 |
| 105.4 | 221.51 | 56.91 | 48.82 | 1569 795 736 |
| 110.4 | -0.31 | 9.96 | 6.86 | – 348 289 |
| 115.4 | 5.77 | 7.06 | 11.44 | 277 307 390 |
| 120.4 | 13.95 | 4.86 | 0.00 | 450 266 8 |
| 125.4 | 2.92 | -1.51 | -7.59 | 214 – – |
| 130.4 | 9144.85 | 139.32 | 346.67 | 12470 1539 2428 |
| 135.4 | 225.06 | 25.78 | 88.50 | 2031 688 1274 |
| 140.4 | -19.79 | -0.05 | 11.57 | – – 477 |
| 145.4 | 4.39 | 4.22 | 5.02 | 305 299 326 |
| 150.4 | 6.20 | 5.73 | 6.56 | 374 360 385 |
| 155.4 | 7.92 | 7.10 | 8.37 | 437 414 450 |
| 160.4 | 11.54 | 9.64 | 12.86 | 545 498 575 |
| 165.4 | 32.32 | 39.79 | 13.54 | 940 1043 609 |
| 170.4 | -3.29 | -1.41 | -0.26 | – – – |
| 175.4 | 1.90 | 8.65 | 13.99 | 242 516 656 |
| 180.4 | -13.18 | -24.32 | -1.63 | – – – |
| 185.4 | -5.44 | -8.19 | -10.13 | – – – |
| 190.4 | -0.27 | -5.68 | -7.14 | – – – |
| 195.4 | 1.77 | 1.19 | 1.48 | 260 213 238 |
| 200.4 | 2.35 | 2.04 | 2.21 | 307 286 298 |
| 205.4 | 2.72 | 2.53 | 2.63 | 339 327 333 |
| 210.4 | 2.99 | 2.86 | 2.93 | 364 356 360 |
| 215.4 | 3.19 | 3.10 | 3.15 | 385 379 382 |
| 220.4 | 3.35 | 3.29 | 3.32 | 404 400 401 |
| 225.4 | 3.48 | 3.44 | 3.46 | 421 418 419 |
| 230.4 | 3.59 | 3.56 | 3.57 | 437 435 435 |
| 235.4 | 3.69 | 3.66 | 3.67 | 452 450 451 |
| 240.4 | 3.77 | 3.75 | 3.75 | 467 465 466 |

Where some of the whole tensor's principal values are negative and others positive the crystal is hyperbolic, and guides light on cones. These are the ranges over which the number of negative values stays the same, leaving out those narrower than 3 cm⁻¹:

| From (cm⁻¹) | To (cm⁻¹) | Signs |
| --- | --- | --- |
| 177 | 181 | two negative |
| 187 | 190 | one principal value negative |

A flat face binds a surface polariton near where ε rises through −1, and a small sphere resonates where it rises through −2. Taking each axis as if it were isotropic, and leaving out crossings that lie within 1 cm⁻¹ of a mode with strength along that axis:

| Axis | ε = −1 (cm⁻¹) | ε = −2 (cm⁻¹) |
| --- | --- | --- |
| x | 174 | – |
| y | 188, 191 | 188 |
| z | 191 | – |

With a break of under 0.5 cm⁻¹ taken as none, the widest band in which ε is under −1 is 166.0–170.8 cm⁻¹ along x, 184.4–188.2 cm⁻¹ along y and 166.0–170.3 cm⁻¹ along z. Such a band can end within 1 cm⁻¹ of a mode, and so at a crossing that the table leaves out.

Along x the end at 170.8 cm⁻¹ is only a weak mode's break. With breaks of under 2 cm⁻¹ passed over, as a little damping would close them, the band goes on to 174 cm⁻¹.

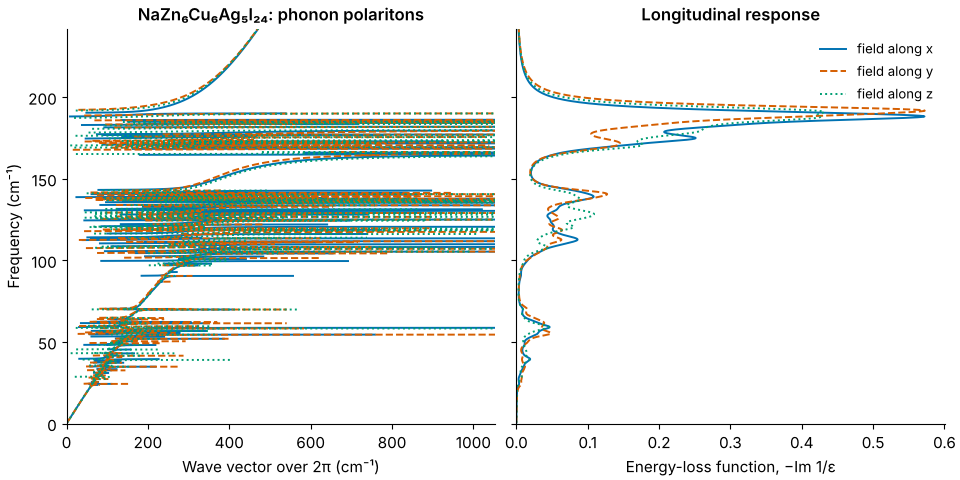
Left: the dispersion of light in ordering F2-51 (P1), without damping, for a field along each Cartesian axis. No wave travels where a curve is missing. Right: the energy-loss function with the assumed widths, which peaks at the longitudinal frequencies.

The widest ranges over which it is hyperbolic without a break, on a grid with steps of 0.04 cm⁻¹, are 185–194, 166–173 and 177–183 cm⁻¹.

## Ordering F2-199 (P1)

It stands for 31% of the polymorph at 300 K. Its modes are its own, so what follows isn't averaged with other orderings.

The modes are from r²SCAN+rVV10, and the response to a field from r²SCAN, in our DFT code.

Light and a polar vibration of the same frequency mix into a phonon polariton. Its wave vector is k = 2πν√ε(ν), where ε(ν) is ε∞ plus each mode's S/(ν₀² − ν²). The strengths S follow from the Born charges and the modes, and are printed in the log of the infrared spectrum.

With ε∞ of 4.727, 4.736 and 4.737 along x, y and z, and without damping, these give the following. A dash marks a negative permittivity, at which no wave travels. Only the diagonal is used, which is approximate in a crystal of this low symmetry.

| cm⁻¹ | ε xx | ε yy | ε zz | k/2π along x, y, z's fields (cm⁻¹) |
| --- | --- | --- | --- | --- |
| 5.4 | 6.51 | 6.51 | 6.53 | 14 14 14 |
| 10.4 | 6.54 | 6.54 | 6.56 | 27 27 27 |
| 15.4 | 6.59 | 6.59 | 6.61 | 40 40 40 |
| 20.4 | 6.69 | 6.69 | 6.71 | 53 53 53 |
| 25.4 | 6.77 | 6.87 | 7.48 | 66 67 69 |
| 30.4 | 7.20 | 7.31 | 7.20 | 82 82 82 |
| 35.4 | 6.58 | 6.64 | 7.22 | 91 91 95 |
| 40.4 | 7.09 | 6.82 | 6.88 | 108 106 106 |
| 45.4 | 6.22 | 6.90 | 5.39 | 113 119 105 |
| 50.4 | 11.12 | 8.22 | 6.87 | 168 144 132 |
| 55.4 | 7.38 | 8.68 | 7.28 | 151 163 150 |
| 60.4 | 1.39 | 6.36 | 2.94 | 71 152 104 |
| 65.4 | 4.84 | -4.85 | 5.84 | 144 – 158 |
| 70.4 | 5.93 | 5.40 | 6.19 | 171 164 175 |
| 75.4 | 6.29 | 6.01 | 6.40 | 189 185 191 |
| 80.4 | 6.61 | 6.31 | 6.69 | 207 202 208 |
| 85.4 | 6.88 | 6.58 | 6.99 | 224 219 226 |
| 90.4 | 7.30 | 6.90 | 7.39 | 244 237 246 |
| 95.4 | 8.05 | 7.36 | 8.14 | 271 259 272 |
| 100.4 | 5.94 | 3.74 | -6.32 | 245 194 – |
| 105.4 | 5.07 | 4.97 | 7.00 | 237 235 279 |
| 110.4 | 35.73 | 10.41 | 16.92 | 660 356 454 |
| 115.4 | 8.42 | -2.50 | 6.90 | 335 – 303 |
| 120.4 | 10.42 | 8.91 | 3.68 | 389 359 231 |
| 125.4 | 10.39 | 4.15 | 9.40 | 404 256 384 |
| 130.4 | 10.91 | 9.17 | 29.50 | 431 395 708 |
| 135.4 | 3.82 | 1.84 | 5.87 | 265 184 328 |
| 140.4 | 6.38 | -1.08 | 1.44 | 355 – 169 |
| 145.4 | 4.52 | 4.67 | 4.37 | 309 314 304 |
| 150.4 | 6.35 | 5.98 | 6.49 | 379 368 383 |
| 155.4 | 8.22 | 7.36 | 8.54 | 445 422 454 |
| 160.4 | 12.96 | 10.55 | 14.65 | 577 521 614 |
| 165.4 | 40.17 | 164.47 | 116.97 | 1048 2121 1789 |
| 170.4 | 7.80 | 38.93 | 25.54 | 476 1063 861 |
| 175.4 | 1.02 | 5.10 | -1.25 | 177 396 – |
| 180.4 | 4.36 | 12.35 | 5.83 | 377 634 435 |
| 185.4 | -14.21 | 0.25 | -85.73 | – 93 – |
| 190.4 | -0.59 | -2.26 | -0.69 | – – – |
| 195.4 | 1.57 | 0.85 | 1.62 | 245 180 249 |
| 200.4 | 2.25 | 1.86 | 2.29 | 301 273 303 |
| 205.4 | 2.66 | 2.41 | 2.69 | 335 319 337 |
| 210.4 | 2.95 | 2.78 | 2.97 | 361 351 362 |
| 215.4 | 3.16 | 3.04 | 3.18 | 383 376 384 |
| 220.4 | 3.33 | 3.24 | 3.34 | 402 397 403 |
| 225.4 | 3.47 | 3.40 | 3.48 | 420 416 420 |
| 230.4 | 3.58 | 3.53 | 3.59 | 436 433 437 |
| 235.4 | 3.68 | 3.64 | 3.68 | 451 449 452 |
| 240.4 | 3.76 | 3.73 | 3.77 | 466 464 467 |

Where some of the whole tensor's principal values are negative and others positive the crystal is hyperbolic, and guides light on cones. These are the ranges over which the number of negative values stays the same, leaving out those narrower than 3 cm⁻¹:

| From (cm⁻¹) | To (cm⁻¹) | Signs |
| --- | --- | --- |
| 191 | 195 | one principal value negative |

A flat face binds a surface polariton near where ε rises through −1, and a small sphere resonates where it rises through −2. Taking each axis as if it were isotropic, and leaving out crossings that lie within 1 cm⁻¹ of a mode with strength along that axis:

| Axis | ε = −1 (cm⁻¹) | ε = −2 (cm⁻¹) |
| --- | --- | --- |
| x | 175 | – |
| y | 192 | 191 |
| z | 167 | 167, 175 |

With a break of under 0.5 cm⁻¹ taken as none, the widest band in which ε is under −1 is 164.5–168.5 cm⁻¹ along x, 187.8–191.6 cm⁻¹ along y and 172.4–175.5 cm⁻¹ along z. Such a band can end within 1 cm⁻¹ of a mode, and so at a crossing that the table leaves out.

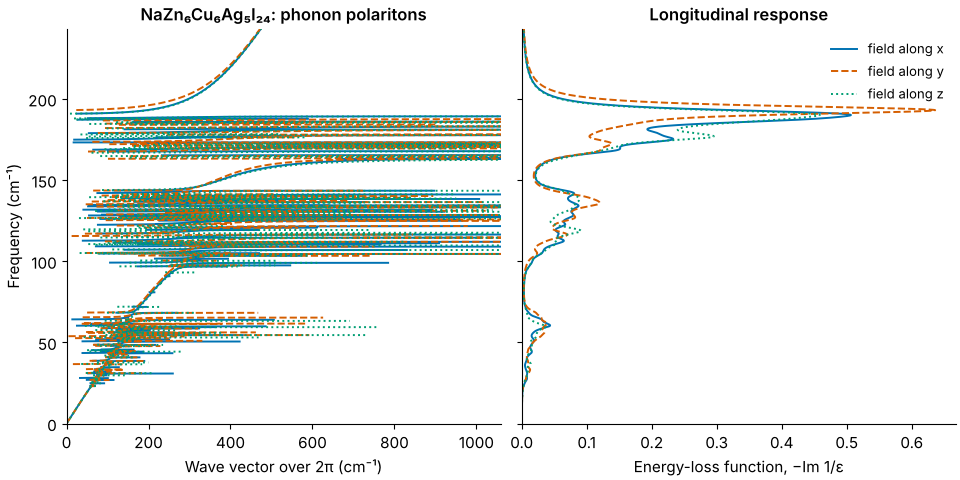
Left: the dispersion of light in ordering F2-199 (P1), without damping, for a field along each Cartesian axis. No wave travels where a curve is missing. Right: the energy-loss function with the assumed widths, which peaks at the longitudinal frequencies.

The widest ranges over which it is hyperbolic without a break, on a grid with steps of 0.04 cm⁻¹, are 186–195, 165–170 and 173–178 cm⁻¹.

## Ordering F2-1 (P1)

It stands for 15% of the polymorph at 300 K. Its modes are its own, so what follows isn't averaged with other orderings.

The modes are from r²SCAN+rVV10, and the response to a field from r²SCAN, in our DFT code.

Light and a polar vibration of the same frequency mix into a phonon polariton. Its wave vector is k = 2πν√ε(ν), where ε(ν) is ε∞ plus each mode's S/(ν₀² − ν²). The strengths S follow from the Born charges and the modes, and are printed in the log of the infrared spectrum.

With ε∞ of 4.759, 4.752 and 4.725 along x, y and z, and without damping, these give the following. A dash marks a negative permittivity, at which no wave travels. Only the diagonal is used, which is approximate in a crystal of this low symmetry.

| cm⁻¹ | ε xx | ε yy | ε zz | k/2π along x, y, z's fields (cm⁻¹) |
| --- | --- | --- | --- | --- |
| 5.4 | 6.53 | 6.51 | 6.56 | 14 14 14 |
| 10.4 | 6.56 | 6.53 | 6.59 | 27 27 27 |
| 15.4 | 6.60 | 6.57 | 6.64 | 40 39 40 |
| 20.4 | 6.67 | 6.65 | 6.73 | 53 53 53 |
| 25.4 | 6.89 | 6.81 | 6.88 | 67 66 67 |
| 30.4 | 6.85 | 7.88 | 7.06 | 80 85 81 |
| 35.4 | 7.06 | 6.42 | 7.59 | 94 90 98 |
| 40.4 | 10.50 | 6.87 | 17.82 | 131 106 171 |
| 45.4 | 6.08 | 7.38 | 6.66 | 112 123 117 |
| 50.4 | 6.69 | -43.63 | 5.81 | 130 – 121 |
| 55.4 | 5.87 | 4.60 | 6.48 | 134 119 141 |
| 60.4 | 5.31 | 6.13 | 13.44 | 139 150 221 |
| 65.4 | 5.37 | 4.14 | 5.03 | 152 133 147 |
| 70.4 | 6.04 | 5.70 | 6.08 | 173 168 174 |
| 75.4 | 6.35 | 6.08 | 6.45 | 190 186 191 |
| 80.4 | 6.75 | 6.35 | 6.81 | 209 203 210 |
| 85.4 | 6.86 | 6.60 | 7.07 | 224 219 227 |
| 90.4 | 7.20 | 6.89 | 7.50 | 242 237 248 |
| 95.4 | 7.66 | 7.28 | 8.22 | 264 257 273 |
| 100.4 | 8.35 | 7.99 | 9.84 | 290 284 315 |
| 105.4 | 7.45 | 7.32 | -106.01 | 288 285 – |
| 110.4 | 13.13 | 11.63 | -5.35 | 400 376 – |
| 115.4 | 1.17 | -1.99 | -0.25 | 125 – – |
| 120.4 | -3.51 | 9.49 | 2.76 | – 371 200 |
| 125.4 | 4.93 | -0.31 | 5.96 | 279 – 306 |
| 130.4 | 2.30 | 3.22 | 5.07 | 198 234 294 |
| 135.4 | 13.18 | -31.50 | 3.18 | 492 – 241 |
| 140.4 | -3.21 | -4.35 | 1.68 | – – 182 |
| 145.4 | -0.68 | 4.55 | -3.13 | – 310 – |
| 150.4 | 6.38 | 5.98 | 5.89 | 380 368 365 |
| 155.4 | 8.28 | 7.46 | 9.17 | 447 424 471 |
| 160.4 | 13.08 | 11.55 | 21.60 | 580 545 746 |
| 165.4 | -7.43 | 1.68 | -11.81 | – 214 – |
| 170.4 | -4.55 | 1.01 | 2.74 | – 171 282 |
| 175.4 | 1.53 | 4.24 | 5.55 | 217 361 413 |
| 180.4 | 0.67 | -22.82 | -10.51 | 148 – – |
| 185.4 | 10.79 | 13.85 | 0.60 | 609 690 143 |
| 190.4 | 0.08 | -2.06 | 1.31 | 54 – 218 |
| 195.4 | 1.58 | 0.93 | 2.08 | 246 188 282 |
| 200.4 | 2.25 | 1.89 | 2.53 | 300 275 319 |
| 205.4 | 2.66 | 2.43 | 2.84 | 335 320 346 |
| 210.4 | 2.95 | 2.79 | 3.08 | 361 351 369 |
| 215.4 | 3.17 | 3.05 | 3.26 | 384 376 389 |
| 220.4 | 3.34 | 3.25 | 3.40 | 403 397 407 |
| 225.4 | 3.48 | 3.41 | 3.53 | 420 416 423 |
| 230.4 | 3.60 | 3.54 | 3.63 | 437 433 439 |
| 235.4 | 3.69 | 3.65 | 3.71 | 452 449 454 |
| 240.4 | 3.78 | 3.74 | 3.79 | 467 465 468 |

Where some of the whole tensor's principal values are negative and others positive the crystal is hyperbolic, and guides light on cones. These are the ranges over which the number of negative values stays the same, leaving out those narrower than 3 cm⁻¹:

| From (cm⁻¹) | To (cm⁻¹) | Signs |
| --- | --- | --- |
| 189 | 195 | one principal value negative |

A flat face binds a surface polariton near where ε rises through −1, and a small sphere resonates where it rises through −2. Taking each axis as if it were isotropic, and leaving out crossings that lie within 1 cm⁻¹ of a mode with strength along that axis:

| Axis | ε = −1 (cm⁻¹) | ε = −2 (cm⁻¹) |
| --- | --- | --- |
| x | – | – |
| y | 191 | 190 |
| z | 106, 169 | 106, 168, 179 |

With a break of under 0.5 cm⁻¹ taken as none, the widest band in which ε is under −1 is 188.7–191.3 cm⁻¹ along y and 162.3–168.5 cm⁻¹ along z. Along x, ε is under −1 from 167.0 to 172.0 cm⁻¹. Such a band can end within 1 cm⁻¹ of a mode, and so at a crossing that the table leaves out.

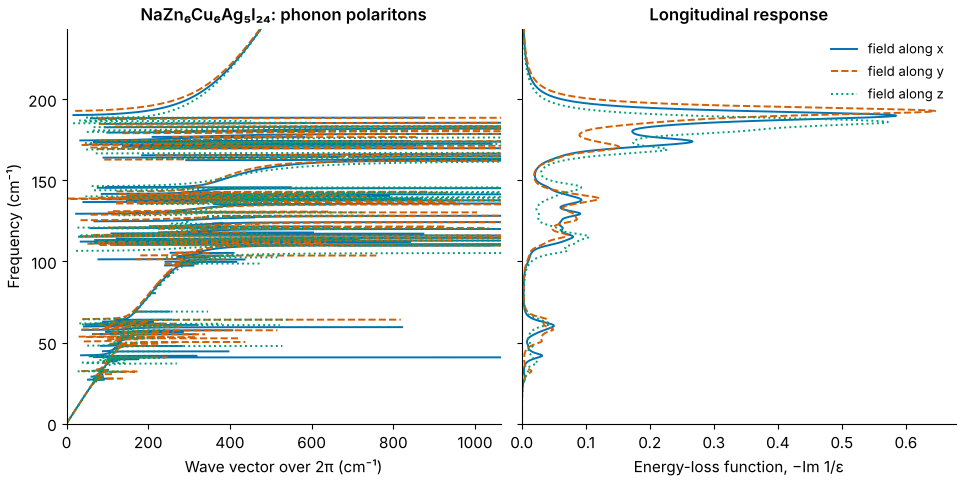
Left: the dispersion of light in ordering F2-1 (P1), without damping, for a field along each Cartesian axis. No wave travels where a curve is missing. Right: the energy-loss function with the assumed widths, which peaks at the longitudinal frequencies.

The widest ranges over which it is hyperbolic without a break, on a grid with steps of 0.04 cm⁻¹, are 174–184, 164–171 and 189–195 cm⁻¹.
